# Inelastic neutron scattering: BaCaPb4Br2O5, polymorph F1

The nominal charges in BaCaPb4Br2O5 are Ba +2, Ca +2, Pb +2, Br -1 and O -2.

The phonons here are calculated in the learned interatomic potential that was used for the structure search.

A neutron that creates a phonon loses that phonon's energy, so the scattering at each momentum transfer Q maps the spectrum. For one mode of angular frequency ω and eigenvector e, the strength is |Σ b·exp(−Q·U·Q/2)·(Q·e)/√m|²·(n + 1)·ħ/(2ω). Σ runs over the primitive cell's N atoms, b is the natural element's coherent scattering length in pymatgen's table, U the atom's mean square displacement, m its mass and n the mode's occupation. The dynamical matrix is taken at Q with the atoms' positions in its phases, so e already holds the phase factor through which the atoms interfere. S(Q, E) is the sum of the strengths in an energy bin, averaged over the directions of Q, and divided by N and by the bin's width. Modes under 0.1 THz are left out.

Polymorph F1's values are those of ordering F1-1 (Pnma, 52 atoms) alone. It stands for 100% of the weight at 300 K, which is its own and that of any other orderings that weren't calculated and are assigned to it. It is periodic, so disorder among the sites isn't included.

## Polymorph F1

The phonons are the learned potential's, from a supercell of 2184 atoms. In each of 40 shells of Q, 0.25 1/Å thick, 100 vectors were drawn at random. The table gives S(Q, E) in thousandths of fm² per meV and atom, averaged over ranges of Q in 1/Å. Empty rows are skipped. Below the optical modes the scattering comes from few of the vectors, and is the least sure. Warming fills the low modes, but its thermal factor also weakens every one-phonon line, so the warm spectrum can lie under the cold one at high energies.

| Energy (meV) | 20 K, Q 0 to 2 | 20 K, Q 2 to 4 | 20 K, Q 4 to 6 | 20 K, Q 6 to 8 | 20 K, Q 8 to 10 | 300 K, Q 2 to 10 |
| --- | --- | --- | --- | --- | --- | --- |
| 0.0 to 1.9 | 2.2 | 29.4 | 86.3 | 125.6 | 179.5 | 629.1 |
| 1.9 to 3.7 | 4.6 | 61.2 | 123.6 | 278.9 | 380.8 | 851.2 |
| 3.7 to 5.6 | 6.5 | 69.5 | 160.2 | 290.8 | 473.6 | 649.6 |
| 5.6 to 7.5 | 6.5 | 67.0 | 162.0 | 310.9 | 464.7 | 530.2 |
| 7.5 to 9.4 | 5.7 | 55.4 | 131.5 | 258.8 | 392.9 | 345.7 |
| 9.4 to 11.2 | 6.2 | 60.1 | 143.9 | 278.0 | 429.5 | 333.5 |
| 11.2 to 13.1 | 2.5 | 24.5 | 55.7 | 104.5 | 164.4 | 120.2 |
| 13.1 to 15.0 | 2.4 | 17.4 | 45.5 | 84.7 | 139.2 | 89.9 |
| 15.0 to 16.9 | 3.5 | 21.4 | 54.9 | 95.4 | 145.2 | 82.3 |
| 16.9 to 18.7 | 0.2 | 1.3 | 3.3 | 7.2 | 9.2 | 5.4 |
| 18.7 to 20.6 | 0.3 | 4.6 | 10.9 | 19.0 | 29.3 | 16.9 |
| 20.6 to 22.5 | 0.9 | 7.9 | 19.0 | 35.6 | 50.7 | 28.8 |
| 22.5 to 24.4 | 1.0 | 6.6 | 15.0 | 28.0 | 39.2 | 21.7 |
| 24.4 to 26.2 | 0.3 | 2.6 | 5.4 | 11.8 | 16.5 | 8.6 |
| 26.2 to 28.1 | 0.3 | 1.8 | 5.6 | 10.7 | 11.5 | 6.3 |
| 28.1 to 30.0 | 2.2 | 25.4 | 62.2 | 103.5 | 162.6 | 73.4 |
| 30.0 to 31.9 | 0.7 | 6.7 | 18.9 | 27.6 | 45.4 | 20.5 |
| 31.9 to 33.7 | 0.7 | 4.9 | 13.9 | 25.7 | 35.3 | 15.9 |
| 33.7 to 35.6 | 2.1 | 12.1 | 32.9 | 61.3 | 81.5 | 36.6 |
| 35.6 to 37.5 | 1.8 | 11.4 | 32.8 | 54.8 | 78.0 | 33.5 |
| 37.5 to 39.4 | 2.2 | 14.1 | 37.1 | 67.0 | 97.4 | 38.4 |
| 39.4 to 41.2 | 2.1 | 12.0 | 35.3 | 58.5 | 85.8 | 32.9 |
| 41.2 to 43.1 | 1.9 | 10.0 | 25.5 | 46.3 | 65.4 | 25.2 |
| 43.1 to 45.0 | 0.0 | 0.3 | 1.0 | 2.2 | 1.8 | 0.9 |
| 45.0 to 46.9 | 2.1 | 13.5 | 34.2 | 65.3 | 86.5 | 32.3 |
| 46.9 to 48.7 | 1.3 | 7.5 | 19.6 | 33.5 | 50.5 | 17.9 |
| 48.7 to 50.6 | 0.0 | 0.0 | 0.1 | 0.1 | 0.0 | 0.0 |
| 50.6 to 52.5 | 0.0 | 0.8 | 2.2 | 3.3 | 6.6 | 2.2 |
| 52.5 to 54.4 | 1.6 | 11.5 | 33.0 | 53.8 | 82.4 | 29.2 |
| 54.4 to 56.2 | 1.3 | 6.8 | 18.5 | 29.7 | 44.2 | 15.1 |
| 56.2 to 58.1 | 0.4 | 2.9 | 7.6 | 13.2 | 16.3 | 6.4 |
| 58.1 to 60.0 | 0.4 | 2.7 | 6.2 | 13.9 | 16.3 | 6.2 |
| 60.0 to 61.9 | 0.6 | 3.5 | 10.1 | 15.5 | 23.0 | 8.3 |
| 61.9 to 63.7 | 0.6 | 3.1 | 8.3 | 16.0 | 22.3 | 7.8 |
| 63.7 to 65.6 | 0.7 | 3.4 | 8.2 | 16.5 | 25.2 | 8.3 |
| 65.6 to 67.5 | 1.1 | 5.6 | 14.3 | 25.6 | 37.0 | 13.1 |
| 67.5 to 69.4 | 1.4 | 6.8 | 17.3 | 28.1 | 44.4 | 15.2 |
| 69.4 to 71.2 | 0.6 | 3.4 | 7.4 | 14.6 | 20.8 | 7.3 |
| 71.2 to 73.1 | 0.2 | 0.8 | 2.4 | 3.4 | 5.6 | 1.9 |

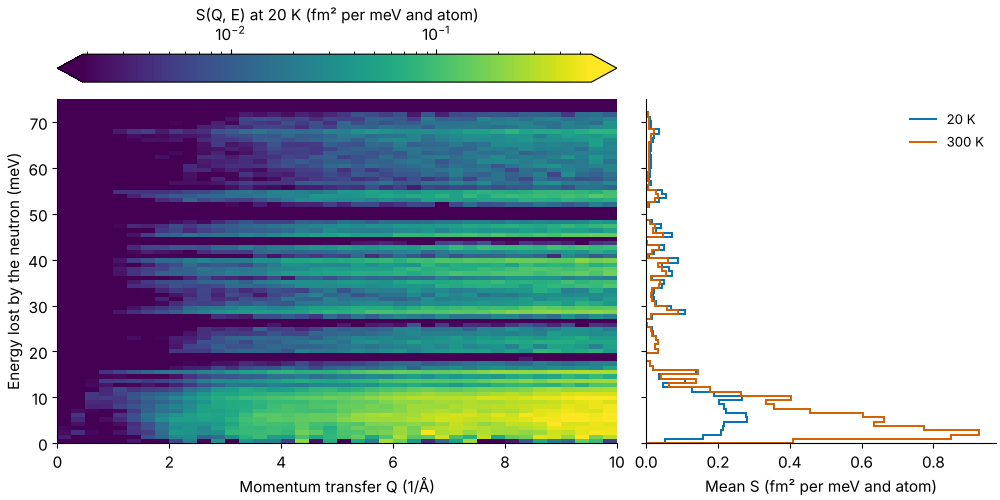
The coherent one-phonon scattering by a powder of F1 at 20 K (left, on a logarithmic scale), and its mean over Q from 2 to 10 1/Å at two temperatures (right). The speckle comes from sampling 100 vectors in each shell of Q.

These are the peaks of the mean spectrum at 20 K. A peak is a bin, 0.94 meV wide, that stands over three combined standard errors above the dip between it and any higher one. The search starts after the first bin that lies wholly above 0.1 THz, and at most the ten highest are listed.

| Energy (meV) | THz | S (fm² per meV and atom) | Standard error of S over ten batches of directions |
| --- | --- | --- | --- |
| 5.2 | 1.25 | 0.2809 | ±0.0055 |
| 9.8 | 2.38 | 0.2656 | ±0.0023 |
| 13.6 | 3.29 | 0.1084 | ±0.0018 |
| 15.5 | 3.74 | 0.1399 | ±0.0025 |
| 28.6 | 6.91 | 0.1074 | ±0.0012 |
| 37.0 | 8.95 | 0.0723 | ±0.0017 |
| 39.8 | 9.63 | 0.0876 | ±0.0016 |
| 42.7 | 10.31 | 0.0509 | ±0.0014 |
| 45.5 | 10.99 | 0.0713 | ±0.0018 |
| 53.9 | 13.03 | 0.0539 | ±0.0019 |

## Limits

As a test, six supercells were drawn from the harmonic phonons' own distribution of displacements, with zero-point motion. This is the rms force that the harmonic constants miss in them, as a share of the whole, at the first of 100, 300 and 600 K where it passes 40%. The test's supercell is smaller than the phonons', and has harmonic constants of its own. A large share need not shift an element's mean frequency much.

| T (K) | All atoms of F1 | O | Ca | Br | Ba | Pb |
| --- | --- | --- | --- | --- | --- | --- |
| 600 | 36% | 36% | 42% | 38% | 40% | 32% |

The bars cover the sampling alone. Incoherent scattering, absorption, scattering by several phonons and the modes' widths are left out, as is which Q and E an instrument can reach. For Ca in F1 42% of the rms force isn't harmonic at 600 K, so that element's motion is rough from there. No separate long-range electric term is added to the phonons, so the splitting of longitudinal from transverse optical modes is missing at Γ and rough near it.
